# The search for the structures of Ca2Mn2Al6Fe5HgO20 (part 1 of 2)

The nominal charges in Ca2Mn2Al6Fe5HgO20 are Ca +2, Mn +3, Al +3, Fe +2, Hg +2 and O -2. A search relaxed 33743 starts, in cells of up to 36 atoms, and found 4287 distinct states, numbered from the lowest. These energies come from a learned interatomic potential, not from DFT, and are for static structures at zero pressure. They are in meV per atom above the lowest state. A structure is given by its space group, its conventional cell in Å and degrees, and one atom of each site, with its Wyckoff position and fractional coordinates. Wave vectors and meshes refer to the primitive cell that was calculated, which isn't always the one printed. An atom's neighbours are those within 1.2 times the distance of its nearest, with each distance scaled by the two atoms' covalent radii, and any within the sum of those radii.

## The course of the search

Of the states, 31 lie within 5 meV/atom of the lowest, 126 within 10, 376 within 25, 751 within 50 and 2380 within 100. After the first search, 3 more lineages each began from starts of their own, and then all were merged. Before the merger the first search ended at 0.0 meV/atom, and the others at +55.8, +45.4 and +55.2. No start reached the lowest state directly: it came from changing or reordering another, so a lower state may well exist. Within 50 meV/atom of it, starts reached 748 states, 512 of them only once and 79 twice. By the Chao1 estimate about 1635 more in that range were missed.

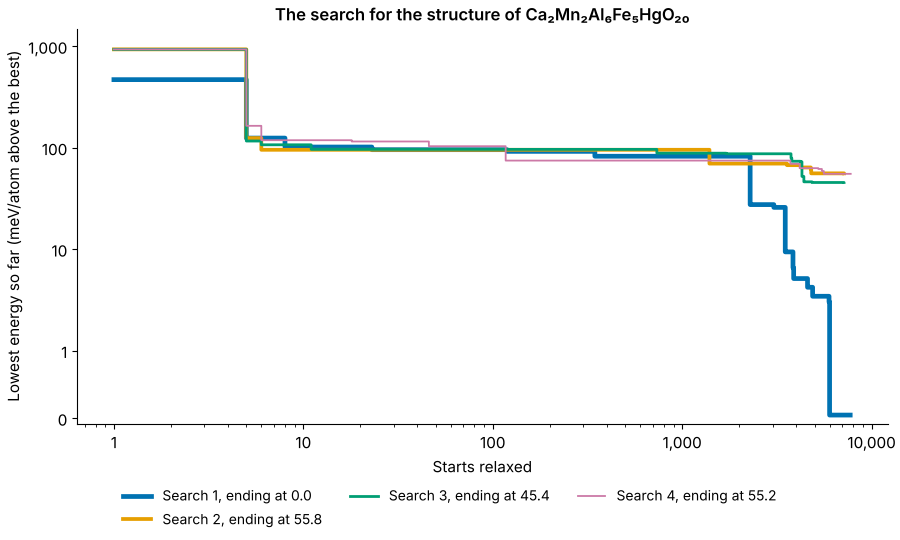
The lowest energy against the number of starts in 4 independent searches, which ended at 0.0, 55.8, 45.4 and 55.2 meV/atom above the lowest state. They were then merged, and 3,960 more starts, not shown, found nothing lower. The energy axis is linear up to 1 meV/atom and logarithmic above.

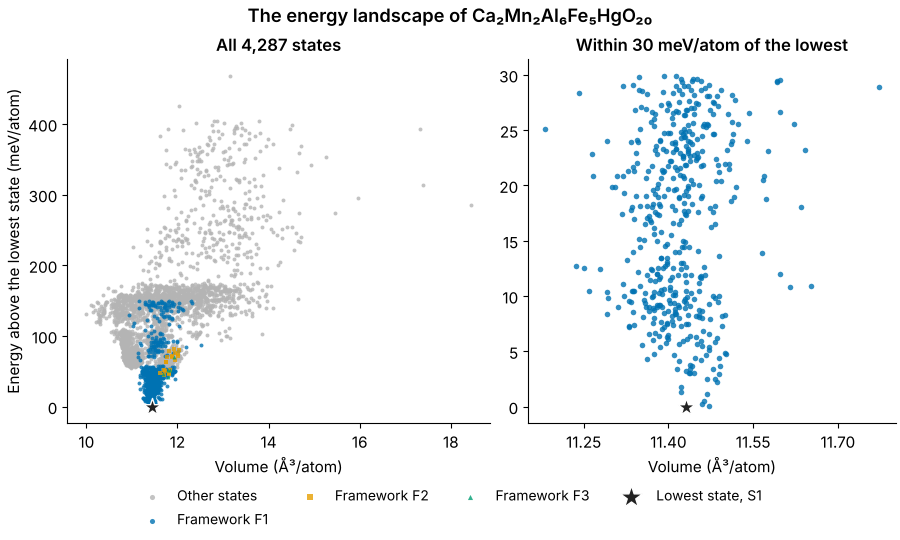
The energy and volume of the 4,287 states that the search relaxed fully, of which 462 lie within 30 meV/atom of the lowest. The lowest, S1, has space group P1 and 11.43 Å³/atom. Only the lower starts were followed to the end, so high states are under-counted. A framework's colour marks any state that loosely matches its geometry, in a cell of any size.

## The low-lying structures

S1, with 36 atoms in the cell that was calculated:
P1; a 5.793, b 5.828, c 14.255, α 99.3, β 90.1, γ 119.5
Ca 0.611 0.612 0.205
Ca 0.084 0.641 0.976
Mn 0.021 0.518 0.550
Mn 0.709 0.886 0.630
Al 0.785 0.068 0.097
Al 0.738 0.450 0.760
Al 0.367 0.201 0.590
Al 0.770 0.009 0.870
Al 0.954 0.383 0.298
Al 0.243 0.450 0.759
Fe 0.243 0.956 0.765
Fe 0.988 0.947 0.415
Fe 0.255 0.953 0.194
Fe 0.485 0.442 0.415
Fe 0.486 0.942 0.411
Hg 0.421 0.316 0.999
O 0.917 0.804 0.840
O 0.431 0.331 0.828
O 0.303 0.563 0.330
O 0.804 0.573 0.344
O 0.200 0.866 0.501
O 0.926 0.320 0.826
O 0.533 0.536 0.678
O 0.875 0.360 0.179
O 0.300 0.067 0.330
O 0.634 0.299 0.501
O 0.419 0.805 0.840
O 0.098 0.107 0.674
O 0.854 0.169 0.988
O 0.445 0.833 0.110
O 0.669 0.815 0.486
O 0.541 0.106 0.675
O 0.054 0.578 0.693
O 0.948 0.888 0.121
O 0.799 0.061 0.331
O 0.196 0.303 0.501
Ca has 6 O at 2.32–2.68 Å; Mn has 4 O at 2.00–2.02 Å; Al has 4 or 6 O at 1.72–1.95 Å; Fe has 3 or 6 O at 1.90–2.06 Å; Hg has 1 O at 2.45 Å.
Volume 11.43 Å³/atom. Energy 0.0 meV/atom.
By those neighbours, the Ca polyhedra share corners with one another and form chains; no two Mn share an anion; the Al polyhedra share corners and edges with one another and form sheets; the Fe polyhedra share corners and edges with one another and form isolated groups and sheets; no two Hg share an anion. All the bonds between cations and anions together form a three-dimensional network.

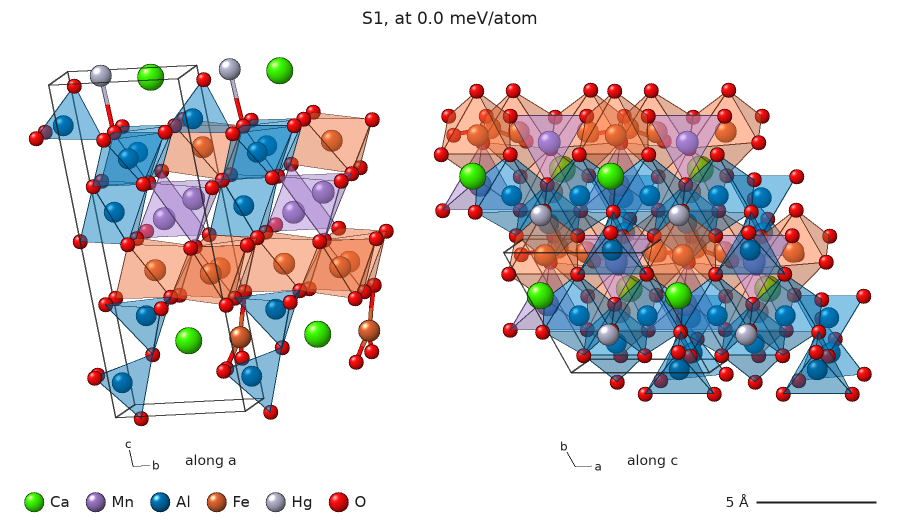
S1, at 0.0 meV/atom, seen along a (left) and along c (right), with its conventional cell outlined. Polyhedra are drawn round Mn, Al and Fe where four to nine neighbours enclose it, and the bonds of Ca are left out.

S2, with 36 atoms in the cell that was calculated:
P1; a 5.815, b 5.824, c 14.244, α 98.8, β 90.6, γ 119.5
Ca 0.610 0.615 0.207
Ca 0.087 0.640 0.974
Mn 0.022 0.515 0.547
Mn 0.710 0.884 0.627
Al 0.775 0.069 0.099
Al 0.989 0.947 0.414
Al 0.358 0.193 0.586
Al 0.775 0.009 0.872
Al 0.955 0.387 0.301
Al 0.246 0.447 0.757
Fe 0.247 0.953 0.763
Fe 0.246 0.953 0.196
Fe 0.740 0.448 0.758
Fe 0.487 0.445 0.415
Fe 0.488 0.944 0.411
Hg 0.416 0.317 0.002
O 0.935 0.816 0.846
O 0.425 0.324 0.828
O 0.305 0.567 0.328
O 0.815 0.590 0.346
O 0.190 0.864 0.495
O 0.943 0.316 0.827
O 0.521 0.531 0.672
O 0.861 0.356 0.182
O 0.288 0.064 0.333
O 0.632 0.299 0.501
O 0.427 0.802 0.837
O 0.096 0.102 0.672
O 0.837 0.170 0.990
O 0.436 0.834 0.112
O 0.684 0.822 0.482
O 0.529 0.089 0.669
O 0.067 0.580 0.690
O 0.941 0.892 0.122
O 0.811 0.066 0.336
O 0.185 0.289 0.495
Ca has 6 O at 2.31–2.76 Å; Mn has 4 O at 1.99–2.03 Å; Al has 4 or 6 O at 1.72–1.98 Å; Fe has 3 or 6 O at 1.90–2.07 Å; Hg has 2 O at 2.49–2.96 Å (uncounted ones from 3.03).
Volume 11.47 Å³/atom. Energy 0.0 meV/atom.
By those neighbours, the Ca polyhedra share corners with one another and form chains; no two Mn share an anion; the Al polyhedra share corners and edges with one another and form a three-dimensional network; the Fe polyhedra share corners and edges with one another and form chains; no two Hg share an anion. All the bonds between cations and anions together form a three-dimensional network.

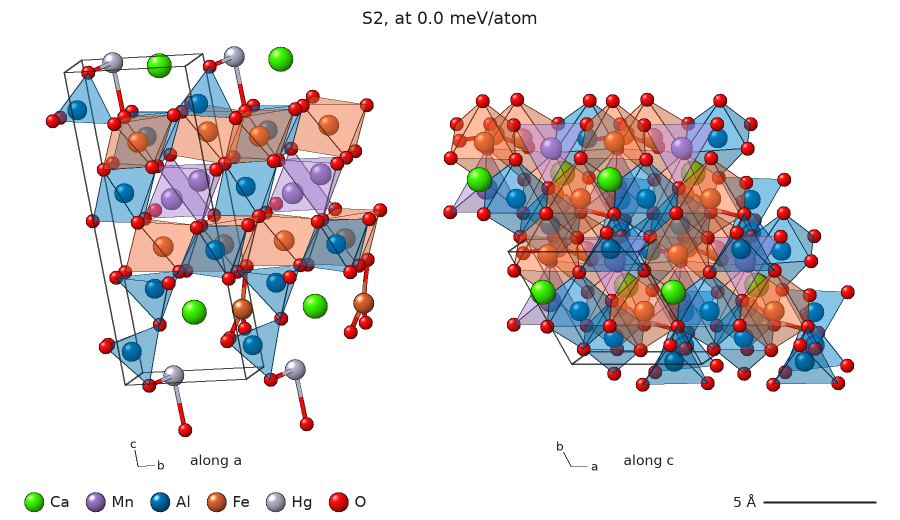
S2, at 0.0 meV/atom, seen along a (left) and along c (right), with its conventional cell outlined. Polyhedra are drawn round Mn, Al and Fe where four to nine neighbours enclose it, and the bonds of Ca are left out.

S3, with 36 atoms in the cell that was calculated:
P1; a 5.813, b 5.832, c 14.246, α 80.8, β 89.9, γ 60.4
Ca 0.884 0.648 0.023
Ca 0.357 0.620 0.791
Mn 0.954 0.512 0.452
Mn 0.267 0.888 0.372
Al 0.173 0.078 0.900
Al 0.239 0.455 0.241
Al 0.487 0.437 0.585
Al 0.604 0.202 0.413
Al 0.206 0.017 0.127
Al 0.015 0.381 0.698
Fe 0.735 0.960 0.236
Fe 0.985 0.941 0.585
Fe 0.711 0.960 0.803
Fe 0.486 0.937 0.588
Fe 0.733 0.456 0.240
Hg 0.540 0.325 0.996
O 0.064 0.810 0.163
O 0.540 0.331 0.171
O 0.666 0.551 0.664
O 0.181 0.558 0.654
O 0.772 0.863 0.499
O 0.064 0.325 0.172
O 0.434 0.537 0.327
O 0.072 0.373 0.818
O 0.664 0.077 0.666
O 0.342 0.300 0.503
O 0.557 0.825 0.153
O 0.880 0.100 0.331
O 0.105 0.176 0.009
O 0.514 0.848 0.886
O 0.311 0.795 0.517
O 0.434 0.108 0.326
O 0.930 0.587 0.309
O 0.016 0.892 0.878
O 0.175 0.053 0.670
O 0.768 0.306 0.504
Ca has 6 O at 2.34–2.75 Å; Mn has 4 O at 1.99–2.04 Å; Al has 4 or 6 O at 1.72–1.98 Å; Fe has 3 or 6 O at 1.90–2.07 Å; Hg has 2 O at 2.49–2.95 Å.
Volume 11.46 Å³/atom. Energy +0.2 meV/atom.
By those neighbours, the Ca polyhedra share corners with one another and form chains; no two Mn share an anion; the Al polyhedra share corners and edges with one another and form a three-dimensional network; the Fe polyhedra share corners and edges with one another and form chains; no two Hg share an anion. All the bonds between cations and anions together form a three-dimensional network.

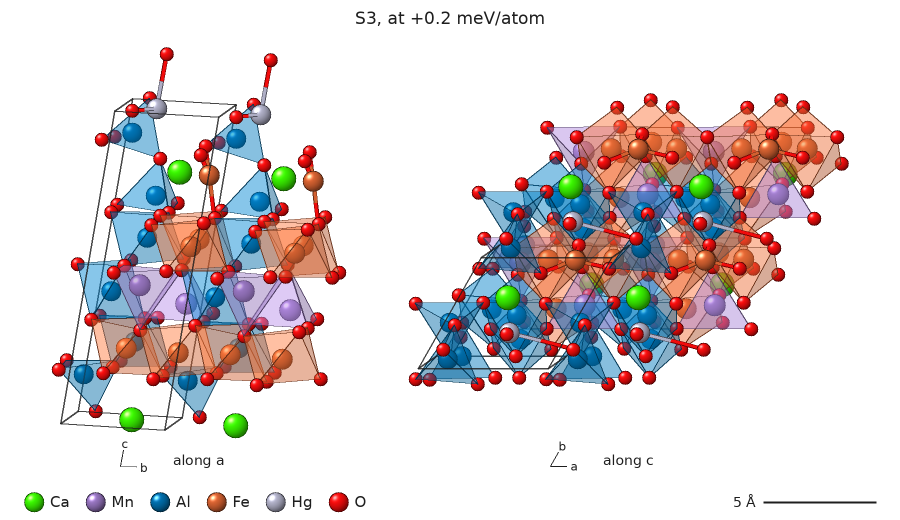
S3, at +0.2 meV/atom, seen along a (left) and along c (right), with its conventional cell outlined. Polyhedra are drawn round Mn, Al and Fe where four to nine neighbours enclose it, and the bonds of Ca are left out.

S4, with 36 atoms in the cell that was calculated:
P1; a 5.813, b 5.829, c 14.242, α 80.8, β 90.0, γ 60.4
Ca 0.083 0.399 0.205
Ca 0.545 0.371 0.973
Mn 0.485 0.497 0.545
Mn 0.167 0.127 0.625
Al 0.250 0.945 0.096
Al 0.825 0.818 0.584
Al 0.224 0.001 0.870
Al 0.458 0.065 0.412
Al 0.425 0.626 0.299
Al 0.191 0.564 0.755
Fe 0.696 0.058 0.761
Fe 0.957 0.069 0.408
Fe 0.720 0.060 0.194
Fe 0.698 0.562 0.757
Fe 0.955 0.568 0.413
Hg 0.888 0.694 0.001
O 0.873 0.194 0.844
O 0.891 0.687 0.826
O 0.286 0.423 0.344
O 0.776 0.446 0.326
O 0.658 0.148 0.494
O 0.366 0.694 0.825
O 0.996 0.481 0.670
O 0.334 0.658 0.180
O 0.758 0.949 0.331
O 0.653 0.722 0.494
O 0.366 0.208 0.835
O 0.995 0.912 0.671
O 0.324 0.842 0.988
O 0.416 0.124 0.119
O 0.150 0.191 0.480
O 0.552 0.919 0.667
O 0.500 0.431 0.688
O 0.911 0.179 0.110
O 0.282 0.947 0.334
O 0.098 0.715 0.498
Ca has 6 O at 2.31–2.73 Å; Mn has 4 O at 1.98–2.04 Å; Al has 4 or 6 O at 1.72–1.98 Å; Fe has 3 or 6 O at 1.90–2.07 Å; Hg has 2 O at 2.49–2.95 Å.
Volume 11.46 Å³/atom. Energy +0.5 meV/atom.
By those neighbours, the Ca polyhedra share corners with one another and form chains; no two Mn share an anion; the Al polyhedra share corners and edges with one another and form sheets; the Fe polyhedra share corners and edges with one another and form chains; no two Hg share an anion. All the bonds between cations and anions together form a three-dimensional network.

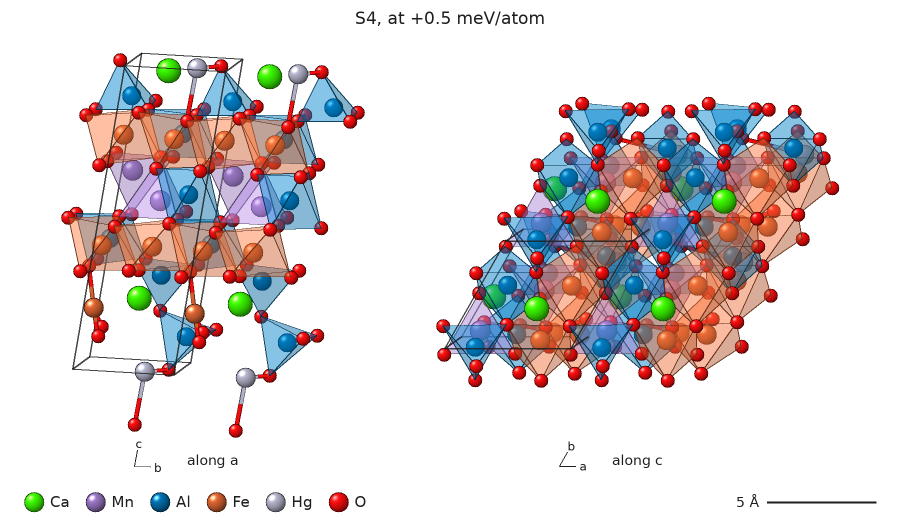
S4, at +0.5 meV/atom, seen along a (left) and along c (right), with its conventional cell outlined. Polyhedra are drawn round Mn, Al and Fe where four to nine neighbours enclose it, and the bonds of Ca are left out.

S5, with 36 atoms in the cell that was calculated:
P1; a 5.816, b 5.830, c 14.261, α 98.8, β 90.3, γ 119.8
Ca 0.384 0.793 0.793
Ca 0.907 0.760 0.027
Mn 0.978 0.898 0.458
Mn 0.291 0.522 0.378
Al 0.210 0.333 0.900
Al 0.012 0.468 0.588
Al 0.638 0.214 0.419
Al 0.225 0.392 0.127
Al 0.512 0.969 0.587
Al 0.041 0.025 0.698
Fe 0.754 0.954 0.244
Fe 0.744 0.452 0.804
Fe 0.261 0.955 0.244
Fe 0.511 0.470 0.591
Fe 0.756 0.451 0.239
Hg 0.573 0.086 0.998
O 0.073 0.088 0.172
O 0.571 0.084 0.171
O 0.689 0.855 0.668
O 0.189 0.353 0.667
O 0.805 0.117 0.511
O 0.071 0.586 0.158
O 0.470 0.315 0.334
O 0.048 0.515 0.878
O 0.702 0.337 0.667
O 0.370 0.108 0.507
O 0.574 0.586 0.158
O 0.906 0.313 0.334
O 0.143 0.231 0.009
O 0.550 0.566 0.887
O 0.324 0.606 0.522
O 0.470 0.875 0.335
O 0.940 0.816 0.315
O 0.117 0.043 0.817
O 0.196 0.834 0.654
O 0.810 0.547 0.507
Ca has 6 O at 2.32–2.73 Å; Mn has 4 O at 1.98–2.05 Å; Al has 4 or 6 O at 1.72–2.00 Å; Fe has 3 or 6 O at 1.89–2.06 Å; Hg has 1 O at 2.47 Å.
Volume 11.47 Å³/atom. Energy +1.2 meV/atom.
By those neighbours, the Ca polyhedra share corners with one another and form chains; no two Mn share an anion; the Al polyhedra share corners and edges with one another and form sheets; the Fe polyhedra share corners and edges with one another and form isolated groups and sheets; no two Hg share an anion. All the bonds between cations and anions together form a three-dimensional network.

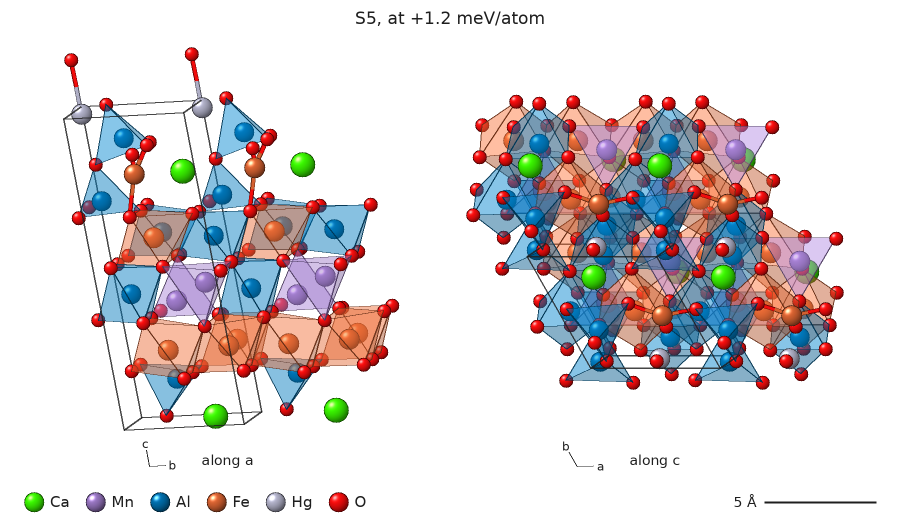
S5, at +1.2 meV/atom, seen along a (left) and along c (right), with its conventional cell outlined. Polyhedra are drawn round Mn, Al and Fe where four to nine neighbours enclose it, and the bonds of Ca are left out.

S6, with 36 atoms in the cell that was calculated:
P1; a 5.775, b 5.801, c 14.338, α 99.1, β 90.2, γ 119.4
Ca 0.611 0.610 0.203
Ca 0.082 0.641 0.974
Mn 0.023 0.516 0.548
Mn 0.707 0.883 0.624
Al 0.779 0.065 0.096
Al 0.987 0.943 0.409
Al 0.737 0.451 0.760
Al 0.767 0.009 0.869
Al 0.954 0.382 0.297
Al 0.240 0.452 0.760
Fe 0.241 0.955 0.765
Fe 0.249 0.948 0.193
Fe 0.486 0.442 0.411
Fe 0.362 0.196 0.586
Fe 0.487 0.940 0.407
Hg 0.419 0.317 0.000
O 0.915 0.803 0.840
O 0.429 0.330 0.826
O 0.306 0.563 0.324
O 0.814 0.587 0.341
O 0.185 0.852 0.489
O 0.925 0.323 0.826
O 0.534 0.546 0.680
O 0.864 0.352 0.179
O 0.288 0.060 0.330
O 0.641 0.300 0.493
O 0.414 0.804 0.840
O 0.086 0.104 0.677
O 0.846 0.166 0.988
O 0.439 0.830 0.109
O 0.683 0.820 0.480
O 0.543 0.101 0.677
O 0.050 0.577 0.692
O 0.946 0.886 0.118
O 0.809 0.058 0.331
O 0.179 0.290 0.488
Ca has 6 O at 2.32–2.66 Å; Mn has 4 O at 1.99–2.03 Å; Al has 4 or 6 O at 1.72–1.97 Å; Fe has 3 or 6 O at 1.90–2.06 Å; Hg has 3 O at 2.50–2.99 Å (uncounted ones from 3.08).
Volume 11.42 Å³/atom. Energy +1.3 meV/atom.
By those neighbours, the Ca polyhedra share corners with one another and form chains; no two Mn share an anion; the Al polyhedra share corners and edges with one another and form sheets; the Fe polyhedra share corners and edges with one another and form chains; the Hg polyhedra share corners with one another and form chains. All the bonds between cations and anions together form a three-dimensional network.

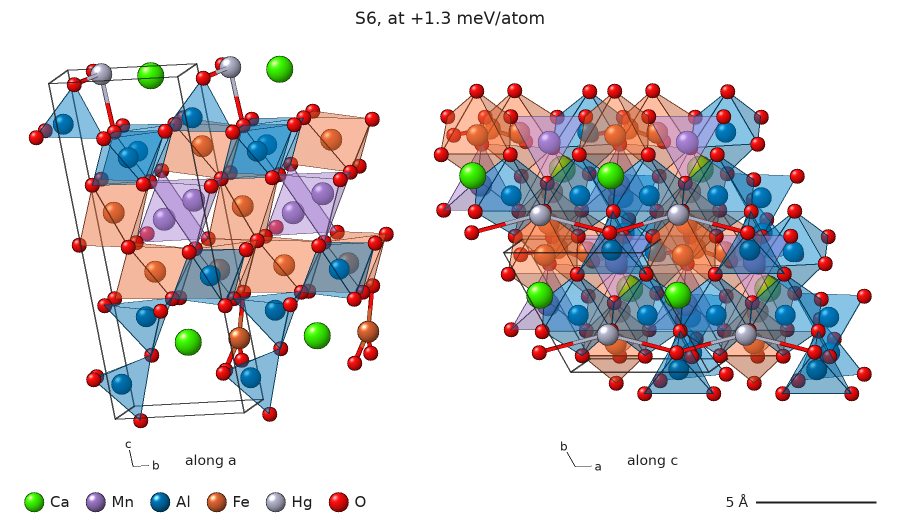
S6, at +1.3 meV/atom, seen along a (left) and along c (right), with its conventional cell outlined. Polyhedra are drawn round Mn, Al and Fe where four to nine neighbours enclose it, and the bonds of Ca are left out.

S7, with 36 atoms in the cell that was calculated:
P1; a 5.792, b 5.806, c 14.338, α 80.8, β 89.8, γ 60.2
Ca 0.907 0.641 0.786
Ca 0.437 0.677 0.015
Mn 0.505 0.538 0.446
Mn 0.822 0.910 0.370
Al 0.728 0.102 0.893
Al 0.037 0.466 0.581
Al 0.759 0.044 0.119
Al 0.538 0.967 0.582
Al 0.564 0.409 0.691
Al 0.790 0.482 0.232
Fe 0.287 0.483 0.231
Fe 0.265 0.982 0.796
Fe 0.288 0.984 0.227
Fe 0.036 0.964 0.584
Fe 0.162 0.224 0.407
Hg 0.093 0.352 0.990
O 0.112 0.850 0.144
O 0.094 0.356 0.163
O 0.567 0.917 0.872
O 0.714 0.079 0.661
O 0.335 0.322 0.507
O 0.616 0.836 0.153
O 0.984 0.129 0.315
O 0.069 0.869 0.879
O 0.226 0.097 0.659
O 0.341 0.877 0.503
O 0.617 0.354 0.163
O 0.982 0.575 0.315
O 0.658 0.202 0.001
O 0.633 0.393 0.810
O 0.850 0.830 0.514
O 0.444 0.121 0.319
O 0.484 0.611 0.303
O 0.212 0.580 0.661
O 0.722 0.601 0.648
O 0.887 0.331 0.503
Ca has 6 O at 2.33–2.72 Å; Mn has 4 O at 1.97–2.04 Å; Al has 4 or 6 O at 1.72–1.99 Å; Fe has 3 or 6 O at 1.90–2.07 Å; Hg has 2 O at 2.49–2.93 Å.
Volume 11.42 Å³/atom. Energy +1.8 meV/atom.
By those neighbours, the Ca polyhedra share corners with one another and form chains; no two Mn share an anion; the Al polyhedra share corners and edges with one another and form sheets; the Fe polyhedra share corners and edges with one another and form chains; no two Hg share an anion. All the bonds between cations and anions together form a three-dimensional network.

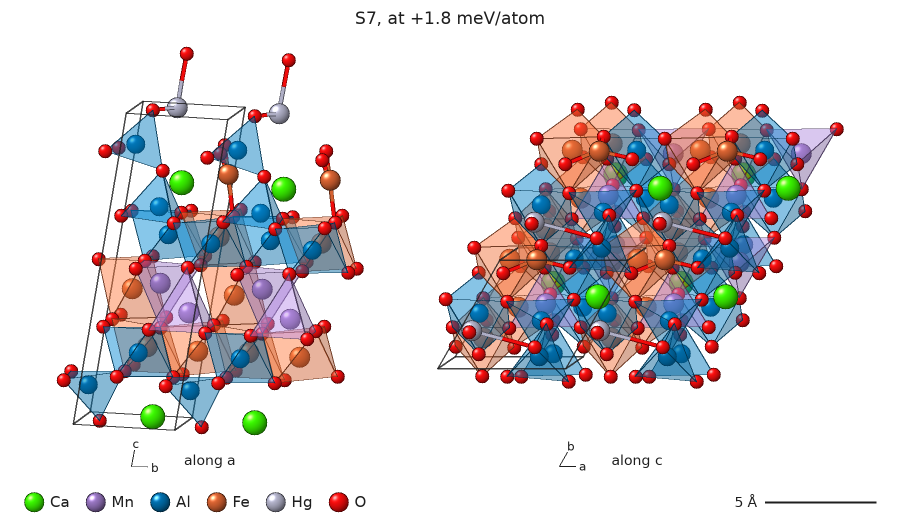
S7, at +1.8 meV/atom, seen along a (left) and along c (right), with its conventional cell outlined. Polyhedra are drawn round Mn, Al and Fe where four to nine neighbours enclose it, and the bonds of Ca are left out.

S8, with 36 atoms in the cell that was calculated:
P1; a 5.802, b 5.836, c 14.269, α 98.8, β 90.4, γ 119.5
Ca 0.610 0.619 0.206
Ca 0.095 0.648 0.973
Mn 0.021 0.517 0.543
Mn 0.710 0.887 0.623
Al 0.786 0.077 0.100
Al 0.987 0.950 0.413
Al 0.362 0.190 0.582
Al 0.777 0.016 0.874
Al 0.488 0.948 0.410
Al 0.955 0.395 0.302
Fe 0.246 0.957 0.762
Fe 0.254 0.955 0.197
Fe 0.740 0.453 0.756
Fe 0.486 0.449 0.414
Fe 0.247 0.452 0.755
Hg 0.428 0.324 0.002
O 0.931 0.821 0.843
O 0.430 0.323 0.829
O 0.308 0.587 0.332
O 0.813 0.597 0.345
O 0.199 0.865 0.490
O 0.929 0.319 0.828
O 0.532 0.531 0.664
O 0.871 0.363 0.183
O 0.297 0.064 0.335
O 0.630 0.288 0.494
O 0.427 0.820 0.843
O 0.095 0.092 0.667
O 0.857 0.178 0.992
O 0.445 0.841 0.112
O 0.674 0.829 0.478
O 0.531 0.092 0.668
O 0.061 0.592 0.685
O 0.950 0.899 0.125
O 0.801 0.072 0.338
O 0.185 0.289 0.494
Ca has 6 O at 2.31–2.81 Å; Mn has 4 O at 1.98–2.04 Å; Al has 4 or 6 O at 1.72–2.00 Å; Fe has 3 or 6 O at 1.89–2.08 Å; Hg has 1 O at 2.47 Å.
Volume 11.49 Å³/atom. Energy +2.2 meV/atom.
By those neighbours, the Ca polyhedra share corners with one another and form chains; no two Mn share an anion; the Al polyhedra share corners and edges with one another and form sheets; the Fe polyhedra share corners and edges with one another and form isolated groups and sheets; no two Hg share an anion. All the bonds between cations and anions together form a three-dimensional network.

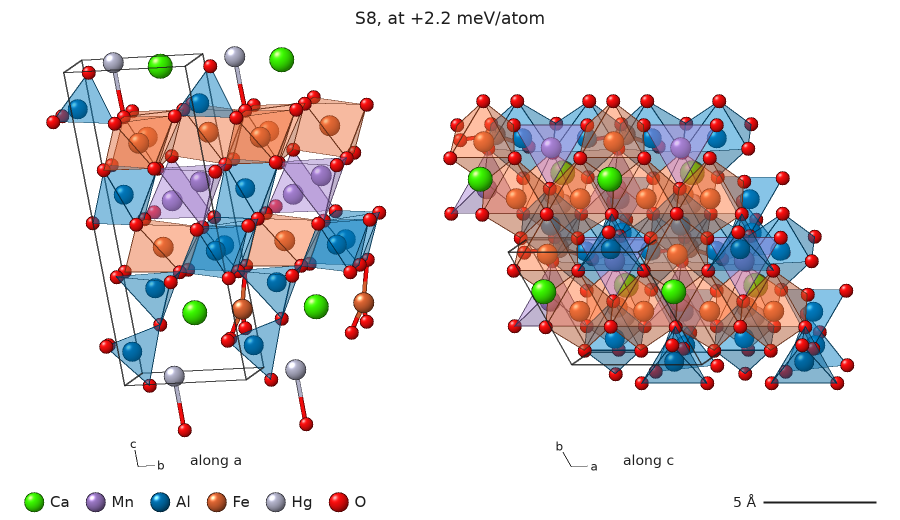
S8, at +2.2 meV/atom, seen along a (left) and along c (right), with its conventional cell outlined. Polyhedra are drawn round Mn, Al and Fe where four to nine neighbours enclose it, and the bonds of Ca are left out.

S9, with 36 atoms in the cell that was calculated:
P1; a 5.822, b 5.844, c 14.248, α 80.8, β 89.8, γ 60.2
Ca 0.233 0.215 0.207
Ca 0.722 0.198 0.976
Mn 0.654 0.321 0.547
Mn 0.340 0.954 0.626
Al 0.436 0.764 0.098
Al 0.121 0.892 0.411
Al 0.003 0.644 0.586
Al 0.401 0.828 0.871
Al 0.592 0.447 0.301
Al 0.368 0.390 0.757
Fe 0.872 0.885 0.763
Fe 0.889 0.887 0.196
Fe 0.874 0.390 0.758
Fe 0.120 0.392 0.416
Fe 0.622 0.888 0.414
Hg 0.068 0.517 0.003
O 0.049 0.021 0.846
O 0.066 0.513 0.828
O 0.434 0.261 0.340
O 0.941 0.254 0.336
O 0.841 0.974 0.495
O 0.542 0.521 0.826
O 0.175 0.307 0.672
O 0.552 0.467 0.179
O 0.942 0.774 0.333
O 0.832 0.535 0.501
O 0.543 0.035 0.837
O 0.172 0.737 0.673
O 0.502 0.668 0.989
O 0.585 0.956 0.122
O 0.297 0.014 0.482
O 0.727 0.749 0.668
O 0.678 0.258 0.689
O 0.094 0.988 0.113
O 0.423 0.770 0.335
O 0.266 0.550 0.495
Ca has 5 or 6 O at 2.34–2.74 Å; Mn has 4 O at 1.99–2.03 Å; Al has 4 or 6 O at 1.72–1.95 Å; Fe has 3 or 6 O at 1.90–2.07 Å; Hg has 2 O at 2.49–2.95 Å.
Volume 11.48 Å³/atom. Energy +2.5 meV/atom.
By those neighbours, the Ca polyhedra share corners with one another and form chains; no two Mn share an anion; the Al polyhedra share corners and edges with one another and form a three-dimensional network; the Fe polyhedra share corners and edges with one another and form chains; no two Hg share an anion. All the bonds between cations and anions together form a three-dimensional network.

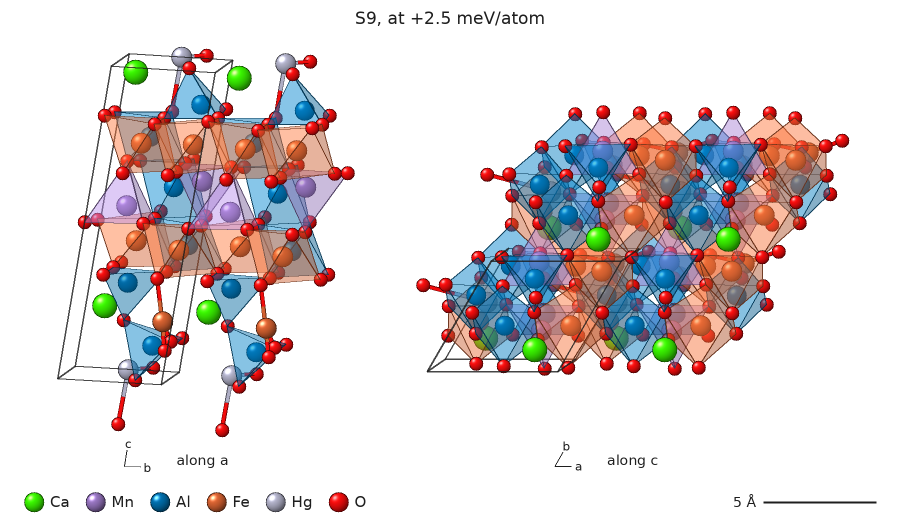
S9, at +2.5 meV/atom, seen along a (left) and along c (right), with its conventional cell outlined. Polyhedra are drawn round Mn, Al and Fe where four to nine neighbours enclose it, and the bonds of Ca are left out.

S10, with 36 atoms in the cell that was calculated:
P1; a 5.811, b 5.815, c 14.268, α 90.4, β 98.9, γ 119.5
Ca 0.385 0.396 0.793
Ca 0.358 0.914 0.023
Mn 0.486 0.984 0.450
Mn 0.113 0.291 0.371
Al 0.930 0.221 0.903
Al 0.043 0.752 0.238
Al 0.808 0.642 0.411
Al 0.983 0.222 0.131
Al 0.619 0.052 0.702
Al 0.546 0.752 0.242
Fe 0.057 0.018 0.586
Fe 0.049 0.755 0.805
Fe 0.545 0.259 0.240
Fe 0.562 0.522 0.584
Fe 0.061 0.520 0.589
Hg 0.681 0.583 0.999
O 0.168 0.053 0.160
O 0.684 0.581 0.173
O 0.439 0.704 0.670
O 0.432 0.204 0.656
O 0.140 0.807 0.500
O 0.670 0.052 0.172
O 0.469 0.479 0.327
O 0.636 0.123 0.821
O 0.935 0.707 0.670
O 0.706 0.372 0.498
O 0.181 0.571 0.167
O 0.903 0.904 0.323
O 0.834 0.162 0.012
O 0.161 0.560 0.889
O 0.188 0.337 0.515
O 0.913 0.477 0.326
O 0.400 0.925 0.307
O 0.113 0.059 0.880
O 0.942 0.209 0.670
O 0.704 0.812 0.499
Ca has 6 O at 2.33–2.82 Å; Mn has 4 O at 1.99–2.02 Å; Al has 4 or 6 O at 1.72–1.98 Å; Fe has 3 or 6 O at 1.90–2.06 Å; Hg has 1 O at 2.48 Å.
Volume 11.47 Å³/atom. Energy +2.5 meV/atom.
By those neighbours, the Ca polyhedra share corners with one another and form chains; no two Mn share an anion; the Al polyhedra share corners and edges with one another and form sheets; the Fe polyhedra share corners and edges with one another and form isolated groups and sheets; no two Hg share an anion. All the bonds between cations and anions together form a three-dimensional network.

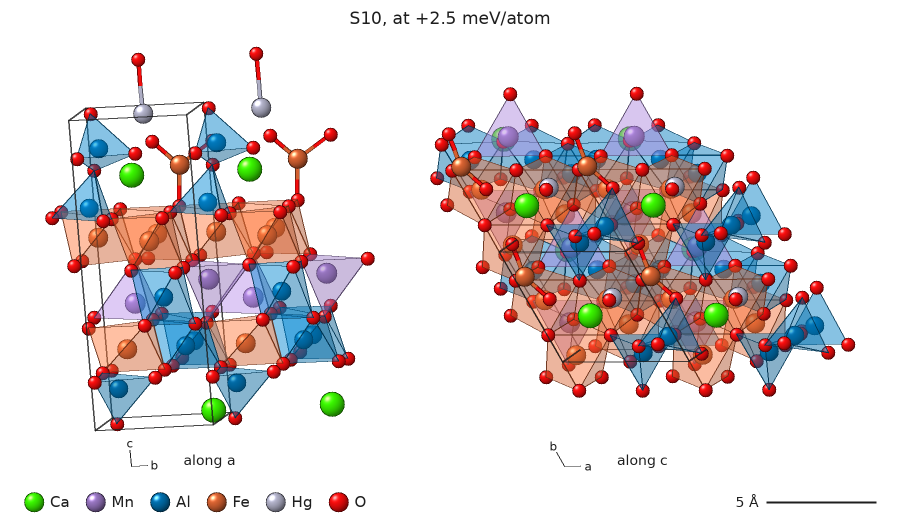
S10, at +2.5 meV/atom, seen along a (left) and along c (right), with its conventional cell outlined. Polyhedra are drawn round Mn, Al and Fe where four to nine neighbours enclose it, and the bonds of Ca are left out.

S11, with 36 atoms in the cell that was calculated:
P1; a 5.823, b 5.836, c 14.252, α 98.7, β 90.6, γ 119.7
Ca 0.595 0.620 0.207
Ca 0.095 0.638 0.974
Mn 0.019 0.515 0.547
Mn 0.712 0.883 0.627
Al 0.784 0.076 0.100
Al 0.365 0.192 0.587
Al 0.782 0.007 0.872
Al 0.480 0.946 0.412
Al 0.947 0.390 0.301
Al 0.252 0.445 0.757
Fe 0.252 0.951 0.764
Fe 0.981 0.949 0.414
Fe 0.246 0.951 0.197
Fe 0.747 0.447 0.759
Fe 0.479 0.445 0.416
Hg 0.425 0.321 0.003
O 0.942 0.815 0.847
O 0.430 0.322 0.828
O 0.298 0.582 0.336
O 0.792 0.576 0.342
O 0.202 0.863 0.495
O 0.949 0.314 0.827
O 0.530 0.530 0.672
O 0.889 0.370 0.180
O 0.300 0.064 0.334
O 0.628 0.289 0.497
O 0.433 0.800 0.837
O 0.100 0.097 0.672
O 0.842 0.169 0.990
O 0.443 0.845 0.113
O 0.657 0.823 0.482
O 0.535 0.090 0.670
O 0.073 0.579 0.690
O 0.940 0.892 0.125
O 0.780 0.068 0.336
O 0.193 0.300 0.501
Ca has 6 O at 2.32–2.84 Å; Mn has 4 O at 1.98–2.03 Å; Al has 4 or 6 O at 1.72–1.96 Å; Fe has 3 or 6 O at 1.89–2.07 Å; Hg has 2 O at 2.48–2.97 Å (uncounted ones from 3.05).
Volume 11.49 Å³/atom. Energy +2.9 meV/atom.
By those neighbours, the Ca polyhedra share corners with one another and form chains; no two Mn share an anion; the Al polyhedra share corners and edges with one another and form sheets; the Fe polyhedra share corners and edges with one another and form chains; no two Hg share an anion. All the bonds between cations and anions together form a three-dimensional network.

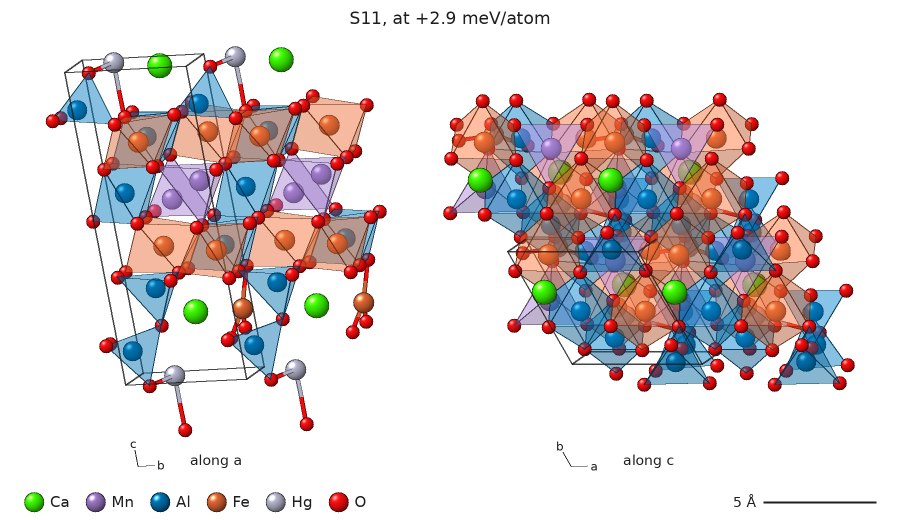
S11, at +2.9 meV/atom, seen along a (left) and along c (right), with its conventional cell outlined. Polyhedra are drawn round Mn, Al and Fe where four to nine neighbours enclose it, and the bonds of Ca are left out.

S12, with 36 atoms in the cell that was calculated:
P1; a 5.778, b 5.812, c 14.336, α 80.9, β 89.9, γ 60.4
Ca 0.086 0.365 0.216
Ca 0.562 0.333 0.988
Mn 0.494 0.464 0.557
Mn 0.178 0.096 0.633
Al 0.268 0.907 0.110
Al 0.963 0.038 0.419
Al 0.242 0.965 0.884
Al 0.461 0.035 0.422
Al 0.432 0.590 0.313
Al 0.210 0.527 0.771
Fe 0.712 0.025 0.777
Fe 0.732 0.030 0.208
Fe 0.714 0.526 0.771
Fe 0.961 0.535 0.424
Fe 0.837 0.788 0.596
Hg 0.906 0.657 0.013
O 0.888 0.159 0.859
O 0.906 0.652 0.840
O 0.357 0.619 0.193
O 0.786 0.397 0.341
O 0.668 0.128 0.497
O 0.384 0.655 0.841
O 0.018 0.435 0.687
O 0.430 0.089 0.134
O 0.773 0.921 0.345
O 0.653 0.690 0.501
O 0.384 0.174 0.850
O 0.016 0.880 0.689
O 0.341 0.808 0.002
O 0.287 0.388 0.353
O 0.149 0.154 0.489
O 0.556 0.891 0.684
O 0.516 0.397 0.701
O 0.926 0.142 0.123
O 0.275 0.916 0.346
O 0.113 0.693 0.500
Ca has 6 O at 2.32–2.70 Å; Mn has 4 O at 1.97–2.04 Å; Al has 4 or 6 O at 1.72–1.98 Å; Fe has 3 or 6 O at 1.90–2.07 Å; Hg has 2 O at 2.49–2.93 Å.
Volume 11.44 Å³/atom. Energy +3.0 meV/atom.
By those neighbours, the Ca polyhedra share corners with one another and form chains; no two Mn share an anion; the Al polyhedra share corners and edges with one another and form sheets; the Fe polyhedra share corners and edges with one another and form chains; no two Hg share an anion. All the bonds between cations and anions together form a three-dimensional network.

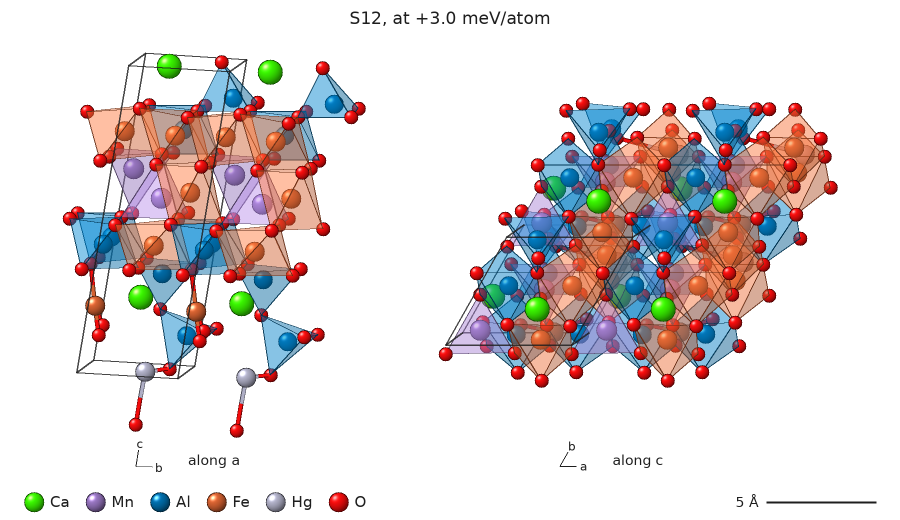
S12, at +3.0 meV/atom, seen along a (left) and along c (right), with its conventional cell outlined. Polyhedra are drawn round Mn, Al and Fe where four to nine neighbours enclose it, and the bonds of Ca are left out.

S13, with 36 atoms in the cell that was calculated:
P1; a 5.780, b 5.808, c 14.340, α 98.7, β 90.6, γ 119.5
Ca 0.602 0.615 0.214
Ca 0.092 0.645 0.984
Mn 0.023 0.516 0.555
Mn 0.711 0.883 0.631
Al 0.781 0.074 0.108
Al 0.983 0.945 0.419
Al 0.779 0.013 0.882
Al 0.485 0.943 0.417
Al 0.951 0.391 0.310
Al 0.248 0.451 0.768
Fe 0.248 0.954 0.774
Fe 0.247 0.950 0.206
Fe 0.745 0.452 0.769
Fe 0.483 0.445 0.421
Fe 0.362 0.191 0.594
Hg 0.421 0.322 0.010
O 0.939 0.819 0.857
O 0.427 0.326 0.837
O 0.440 0.839 0.121
O 0.807 0.593 0.351
O 0.191 0.852 0.495
O 0.948 0.323 0.838
O 0.531 0.544 0.685
O 0.872 0.362 0.191
O 0.293 0.060 0.343
O 0.637 0.289 0.499
O 0.429 0.804 0.848
O 0.090 0.099 0.686
O 0.840 0.172 0.000
O 0.944 0.894 0.132
O 0.673 0.826 0.487
O 0.538 0.088 0.683
O 0.070 0.582 0.698
O 0.795 0.064 0.344
O 0.306 0.584 0.339
O 0.177 0.289 0.498
Ca has 6 O at 2.32–2.77 Å; Mn has 4 O at 1.97–2.04 Å; Al has 4 or 6 O at 1.72–1.99 Å; Fe has 3 or 6 O at 1.89–2.07 Å; Hg has 2 O at 2.49–2.95 Å (uncounted ones from 3.02).
Volume 11.45 Å³/atom. Energy +3.1 meV/atom.
By those neighbours, the Ca polyhedra share corners with one another and form chains; no two Mn share an anion; the Al polyhedra share corners and edges with one another and form sheets; the Fe polyhedra share corners and edges with one another and form chains; no two Hg share an anion. All the bonds between cations and anions together form a three-dimensional network.

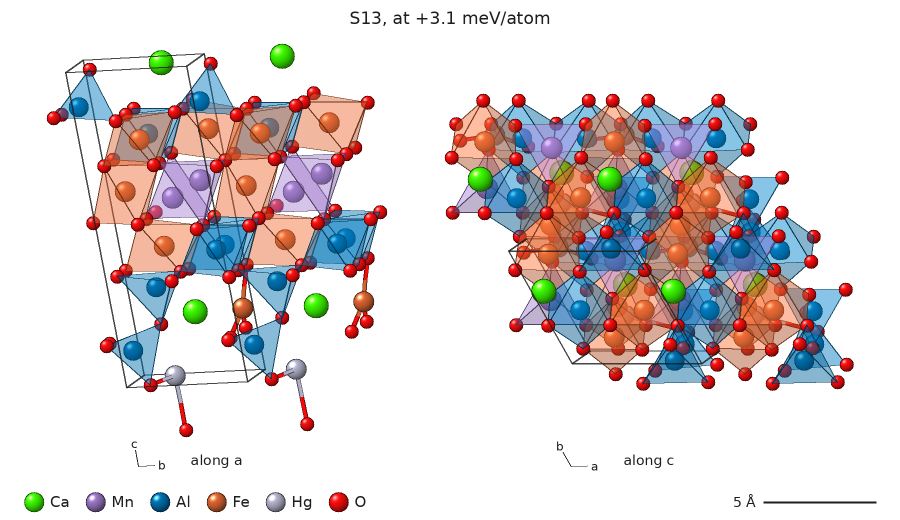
S13, at +3.1 meV/atom, seen along a (left) and along c (right), with its conventional cell outlined. Polyhedra are drawn round Mn, Al and Fe where four to nine neighbours enclose it, and the bonds of Ca are left out.

S14, with 36 atoms in the cell that was calculated:
P1; a 5.793, b 5.799, c 14.344, α 90.7, β 98.8, γ 119.6
Ca 0.213 0.618 0.212
Ca 0.243 0.121 0.983
Mn 0.105 0.043 0.553
Mn 0.477 0.735 0.629
Al 0.675 0.815 0.106
Al 0.048 0.276 0.766
Al 0.533 0.505 0.415
Al 0.609 0.806 0.880
Al 0.034 0.505 0.418
Al 0.979 0.972 0.308
Fe 0.535 0.004 0.417
Fe 0.548 0.272 0.203
Fe 0.049 0.773 0.768
Fe 0.790 0.391 0.592
Fe 0.550 0.275 0.772
Hg 0.921 0.450 0.008
O 0.919 0.976 0.836
O 0.922 0.454 0.835
O 0.972 0.929 0.188
O 0.648 0.799 0.337
O 0.887 0.658 0.493
O 0.416 0.967 0.855
O 0.686 0.567 0.681
O 0.447 0.473 0.120
O 0.901 0.221 0.495
O 0.664 0.328 0.340
O 0.402 0.456 0.846
O 0.695 0.117 0.682
O 0.485 0.967 0.130
O 0.398 0.676 0.485
O 0.154 0.800 0.347
O 0.141 0.559 0.684
O 0.177 0.096 0.696
O 0.770 0.868 0.997
O 0.161 0.325 0.342
O 0.443 0.222 0.495
Ca has 6 O at 2.34–2.78 Å; Mn has 4 O at 1.97–2.04 Å; Al has 4 or 6 O at 1.72–1.99 Å; Fe has 3 or 6 O at 1.89–2.06 Å; Hg has 2 O at 2.48–2.95 Å (uncounted ones from 3.04).
Volume 11.44 Å³/atom. Energy +3.1 meV/atom.
By those neighbours, the Ca polyhedra share corners with one another and form chains; no two Mn share an anion; the Al polyhedra share corners and edges with one another and form sheets; the Fe polyhedra share corners and edges with one another and form chains; no two Hg share an anion. All the bonds between cations and anions together form a three-dimensional network.

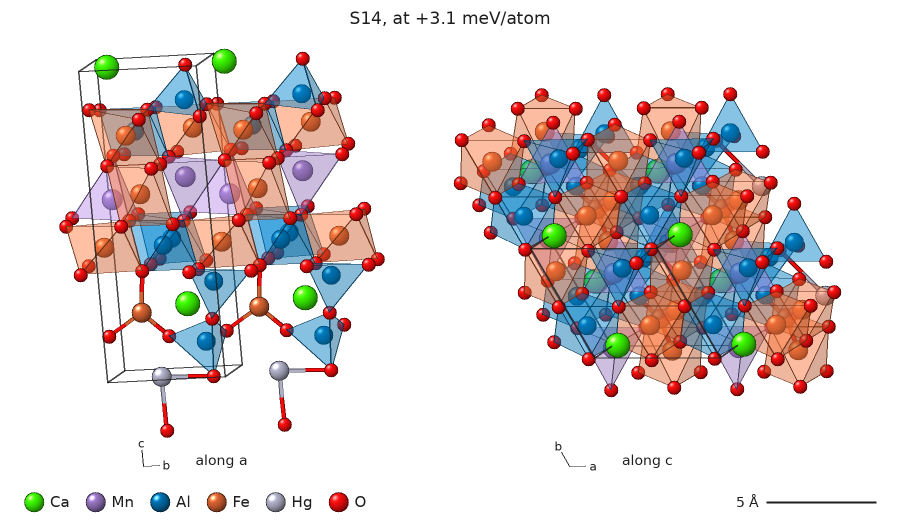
S14, at +3.1 meV/atom, seen along a (left) and along c (right), with its conventional cell outlined. Polyhedra are drawn round Mn, Al and Fe where four to nine neighbours enclose it, and the bonds of Ca are left out.

S15, with 36 atoms in the cell that was calculated:
P1; a 5.801, b 5.822, c 14.249, α 99.1, β 90.3, γ 119.5
Ca 0.911 0.369 0.793
Ca 0.438 0.348 0.026
Mn 0.504 0.476 0.452
Mn 0.813 0.101 0.371
Al 0.742 0.914 0.904
Al 0.279 0.538 0.243
Al 0.038 0.550 0.583
Al 0.154 0.785 0.412
Al 0.753 0.980 0.132
Al 0.784 0.538 0.242
Fe 0.279 0.031 0.238
Fe 0.039 0.053 0.588
Fe 0.269 0.026 0.803
Fe 0.539 0.048 0.584
Fe 0.570 0.611 0.701
Hg 0.098 0.663 0.000
O 0.104 0.184 0.162
O 0.091 0.658 0.174
O 0.739 0.423 0.653
O 0.203 0.429 0.665
O 0.324 0.125 0.499
O 0.595 0.668 0.176
O 0.989 0.451 0.324
O 0.650 0.611 0.826
O 0.218 0.911 0.666
O 0.319 0.682 0.504
O 0.605 0.184 0.162
O 0.981 0.880 0.327
O 0.674 0.822 0.013
O 0.573 0.084 0.876
O 0.863 0.191 0.514
O 0.424 0.879 0.329
O 0.469 0.410 0.309
O 0.080 0.144 0.889
O 0.738 0.952 0.670
O 0.893 0.686 0.503
Ca has 6 O at 2.33–2.79 Å; Mn has 4 O at 1.99–2.03 Å; Al has 4 or 6 O at 1.72–1.98 Å; Fe has 3 to 6 O at 1.83–2.08 Å; Hg has 1 O at 2.49 Å.
Volume 11.43 Å³/atom. Energy +3.2 meV/atom.
By those neighbours, the Ca polyhedra share corners with one another and form chains; no two Mn share an anion; the Al polyhedra share corners and edges with one another and form sheets; the Fe polyhedra share corners and edges with one another and form isolated groups and sheets; no two Hg share an anion. All the bonds between cations and anions together form a three-dimensional network.

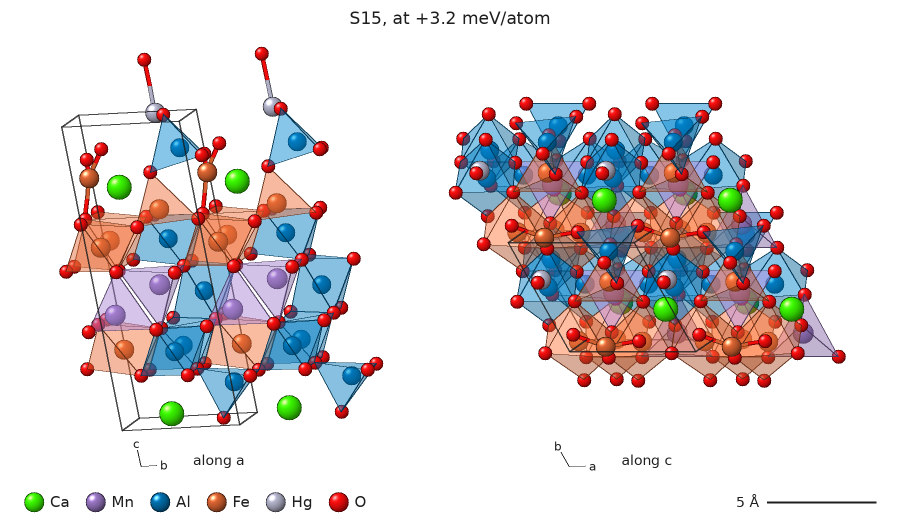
S15, at +3.2 meV/atom, seen along a (left) and along c (right), with its conventional cell outlined. Polyhedra are drawn round Mn, Al and Fe where four to nine neighbours enclose it, and the bonds of Ca are left out.
